# Isotope shifts of the vibrations: MgHg2B12O21, polymorph F1

The nominal charges in MgHg2B12O21 are Mg +2, Hg +2, B +3 and O -2.

The state of this polymorph that was run is F1-1.

The modes are from r²SCAN+rVV10, in our DFT code.

Changing an isotope changes the masses and leaves the force constants alone, so the shifts show which atoms each line belongs to. The dynamical matrix was built again from the force constants that were calculated for the vibrations at Γ, with each of the elements below in turn given another mass, and modes were paired by the overlap of their eigenvectors. A star marks a pair whose squared overlap is under 0.7, where the new mass mixes neighbouring modes and the shift means little. The masses are physical constants.

| Element | Usual mass (amu) | Substituted mass (amu) |
| --- | --- | --- |
| B | 10.810 | 10.013 |
| O | 15.999 | 17.999 |
| Mg | 24.305 | 25.983 |

| cm⁻¹ | Symmetry | B's share (%), and shift with ¹⁰B (cm⁻¹) | O's share (%), and shift with ¹⁸O (cm⁻¹) | Mg's share (%), and shift with ²⁶Mg (cm⁻¹) |
| --- | --- | --- | --- | --- |
| 51.7 | A | 2, 0.04 | 10, -0.32 | 0, 0.00 |
| 56.4 | A | 10, 0.21 | 30, -1.03 | 1, -0.02 |
| 69.1 | A | 8, 0.20 | 25, -1.07 | 1, -0.02 |
| 77.5 | A | 15, 0.45 | 58, -2.65 | 0, -0.01 |
| 82.7 | A | 13, 0.40 | 48, -2.31 | 2, -0.05 |
| 89.5 | A | 13, 0.43 | 55, -2.97 | 2, -0.06 |
| 100.2 | A | 9, 0.32 | 41, -2.87* | 2, -0.06 |
| 101.9 | A | 13, 0.51 | 64, -3.26* | 2, -0.06 |
| 126.0 | A | 13, 0.63 | 55, -4.08 | 5, -0.21 |
| 133.5 | A | 14, 0.65 | 81, -6.26 | 2, -0.08 |
| 134.7 | A | 14, 0.73 | 79, -6.10 | 0, -0.02 |
| 139.2 | A | 16, 0.84 | 77, -6.23 | 2, -0.11 |
| 151.7 | A | 12, 0.67 | 78, -6.87 | 1, -0.08 |
| 158.8 | A | 7, 0.41 | 90, -8.27 | 1, -0.08 |
| 172.6 | A | 12, 0.76 | 85, -8.47 | 1, -0.05 |
| 183.1 | A | 10, 0.67 | 88, -9.29 | 0, -0.02 |
| 188.1 | A | 12, 0.87 | 85, -9.24 | 1, -0.10 |
| 193.6 | A | 16, 1.16 | 73, -8.38 | 5, -0.37 |
| 196.5 | A | 12, 0.85 | 81, -9.08 | 4, -0.25 |
| 213.6 | A | 16, 1.24 | 76, -9.47 | 7, -0.54 |
| 221.1 | A | 13, 1.08 | 75, -9.72 | 10, -0.79 |
| 235.0 | A | 11, 0.91 | 88, -11.94 | 0, -0.03 |
| 239.1 | A | 13, 1.21 | 82, -11.43 | 4, -0.30 |
| 246.2 | A | 6, 0.56 | 81, -11.61 | 13, -1.11 |
| 267.1 | A | 15, 1.47 | 72, -11.71 | 11, -1.47 |
| 279.3 | A | 9, 0.91 | 51, -8.84 | 39, -3.59 |
| 286.2 | A | 10, 1.08 | 63, -10.61 | 26, -2.43 |
| 301.5 | A | 10, 1.10 | 57, -9.10 | 32, -2.78 |
| 311.1 | A | 15, 1.74 | 82, -14.78 | 2, -0.25 |
| 320.4 | A | 10, 1.22 | 82, -15.12 | 6, -0.64 |
| 330.7 | A | 15, 1.86 | 73, -14.05 | 9, -0.97 |
| 348.0 | A | 16, 2.00 | 81, -16.81 | 1, -0.19 |
| 349.3 | A | 11, 1.55 | 86, -17.12 | 1, -0.14 |
| 354.3 | A | 16, 2.11 | 73, -15.07 | 11, -1.27 |
| 376.9 | A | 10, 1.35 | 73, -15.96 | 17, -2.16 |
| 393.3 | A | 13, 1.85 | 68, -15.65 | 20, -2.49 |
| 407.1 | A | 14, 2.13 | 77, -18.17 | 7, -0.83 |
| 420.6 | A | 13, 1.95 | 76, -18.62 | 11, -1.49 |
| 425.3 | A | 14, 2.25 | 74, -17.91* | 12, -1.39 |
| 429.1 | A | 15, 2.39 | 85, -20.60* | 0, -0.02 |
| 457.9 | A | 21, 3.53 | 77, -20.82 | 1, -0.14 |
| 465.6 | A | 22, 3.87 | 77, -20.92 | 0, -0.06 |
| 480.0 | A | 20, 3.45 | 79, -22.17 | 1, -0.08 |
| 497.0 | A | 27, 4.82 | 68, -20.18 | 5, -0.81 |
| 505.6 | A | 25, 4.64 | 75, -22.25 | 0, -0.04 |
| 523.2 | A | 20, 3.72 | 79, -24.26 | 1, -0.11 |
| 527.8 | A | 29, 5.85 | 70, -21.47 | 1, -0.13 |
| 550.3 | A | 23, 4.60 | 76, -24.60 | 1, -0.17 |
| 564.0 | A | 37, 7.69 | 61, -20.93 | 1, -0.25 |
| 574.2 | A | 30, 6.13 | 69, -23.63 | 1, -0.20 |
| 594.6 | A | 29, 5.54 | 69, -25.89 | 2, -0.29 |
| 599.9 | A | 28, 6.11 | 72, -25.46 | 0, -0.09 |
| 608.9 | A | 31, 6.79 | 68, -24.84 | 1, -0.21 |
| 622.5 | A | 61, 15.24 | 39, -13.60 | 0, -0.01 |
| 637.6 | A | 56, 13.57 | 44, -16.62 | 0, -0.04 |
| 647.0 | A | 63, 14.66 | 36, -17.29 | 0, -0.02 |
| 653.2 | A | 60, 13.45 | 40, -18.90* | 0, -0.02 |
| 663.7 | A | 44, 11.80 | 55, -19.03* | 0, -0.08 |
| 668.3 | A | 64, 16.68 | 36, -13.69* | 0, 0.00 |
| 676.3 | A | 52, 14.73 | 48, -16.33* | 0, -0.05 |
| 680.2 | A | 55, 15.73 | 45, -15.61* | 0, -0.01 |
| 688.6 | A | 61, 16.38 | 39, -15.62 | 0, -0.01 |
| 702.9 | A | 46, 11.56 | 54, -23.43 | 0, -0.03 |
| 708.3 | A | 53, 16.20 | 46, -16.04 | 0, -0.05 |
| 723.0 | A | 54, 17.29* | 45, -16.46* | 0, -0.05 |
| 725.6 | A | 43, 10.93* | 57, -24.72 | 0, -0.01 |
| 739.4 | A | 30, 9.46 | 70, -27.41 | 0, -0.02 |
| 763.8 | A | 8, 2.34 | 92, -40.05 | 0, 0.00 |
| 775.4 | A | 14, 4.98 | 86, -36.37 | 0, 0.00 |
| 806.3 | A | 33, 9.74 | 67, -32.36 | 0, -0.04 |
| 827.1 | A | 22, 7.25 | 78, -35.88 | 0, -0.04 |
| 831.5 | A | 15, 4.66 | 84, -41.21 | 0, -0.01 |
| 856.5 | A | 33, 9.94 | 67, -35.05 | 0, -0.03 |
| 875.4 | A | 38, 11.81 | 62, -33.57 | 0, -0.05 |
| 897.9 | A | 57, 17.84 | 42, -27.97* | 0, -0.12 |
| 914.2 | A | 32, 13.14 | 68, -30.89* | 0, -0.02 |
| 921.0 | A | 53, 19.15 | 47, -20.58* | 0, 0.00 |
| 930.7 | A | 42, 14.55 | 58, -36.55* | 0, 0.00 |
| 959.0 | A | 44, 18.30 | 56, -26.70 | 0, -0.01 |
| 1001.6 | A | 38, 14.02 | 62, -37.00 | 0, -0.02 |
| 1012.8 | A | 55, 21.33 | 45, -27.89 | 0, -0.01 |
| 1042.5 | A | 37, 15.47 | 63, -36.10 | 0, -0.01 |
| 1073.3 | A | 36, 14.18 | 64, -41.02 | 0, -0.05 |
| 1087.2 | A | 42, 15.26 | 58, -41.07* | 0, -0.03 |
| 1098.6 | A | 32, 17.48 | 68, -34.55* | 0, 0.00 |
| 1134.3 | A | 43, 19.74 | 57, -35.01 | 0, -0.03 |
| 1163.0 | A | 62, 27.92 | 38, -25.47 | 0, -0.02 |
| 1174.0 | A | 70, 33.84 | 30, -16.76 | 0, 0.00 |
| 1241.0 | A | 68, 33.22 | 32, -22.08 | 0, -0.01 |
| 1273.2 | A | 67, 33.61 | 33, -23.21 | 0, -0.01 |
| 1278.4 | A | 72, 36.22 | 28, -19.93 | 0, 0.00 |
| 1311.2 | A | 74, 38.11 | 26, -18.96 | 0, -0.01 |
| 1322.6 | A | 64, 33.46 | 36, -26.37 | 0, -0.02 |
| 1339.7 | A | 70, 36.82 | 30, -22.55 | 0, 0.00 |
| 1348.7 | A | 69, 37.08 | 31, -22.23 | 0, -0.01 |
| 1371.2 | A | 75, 40.61 | 25, -18.77 | 0, 0.00 |
| 1381.9 | A | 69, 38.00 | 31, -22.85 | 0, 0.00 |
| 1395.6 | A | 71, 38.94 | 29, -22.42 | 0, -0.01 |
| 1402.4 | A | 70, 38.91 | 30, -22.67 | 0, 0.00 |
| 1406.6 | A | 72, 40.14 | 28, -21.30 | 0, 0.00 |
| 1428.2 | A | 67, 38.09 | 33, -25.28 | 0, 0.00 |
| 1445.1 | A | 67, 38.92 | 33, -24.92 | 0, -0.03 |
| 1464.3 | A | 71, 41.22 | 29, -22.92 | 0, 0.00 |
| 1489.7 | A | 63, 37.35 | 37, -30.01 | 0, 0.00 |
| 1505.3 | A | 67, 40.34 | 33, -26.31 | 0, -0.05 |

For a small change of mass, or a mode that the element dominates, and unless the mode mixes with a near one of its own symmetry, a shift is close to ω[√(1 − s(1 − m/m′)) − 1], where m and m′ are the two masses and s is the element's share of the kinetic energy. That is exact for a diatomic molecule, and for any mode to first order in the change of mass. For the mode at 1464 cm⁻¹ (A) with ¹⁰B that is 1464.3 × [√(1 − 0.711 × -0.0796) − 1] = 40.85 cm⁻¹, against 41.22 from the whole matrix. The shifts are harmonic, and leave out the change of volume and the disorder of a mixture of isotopes.

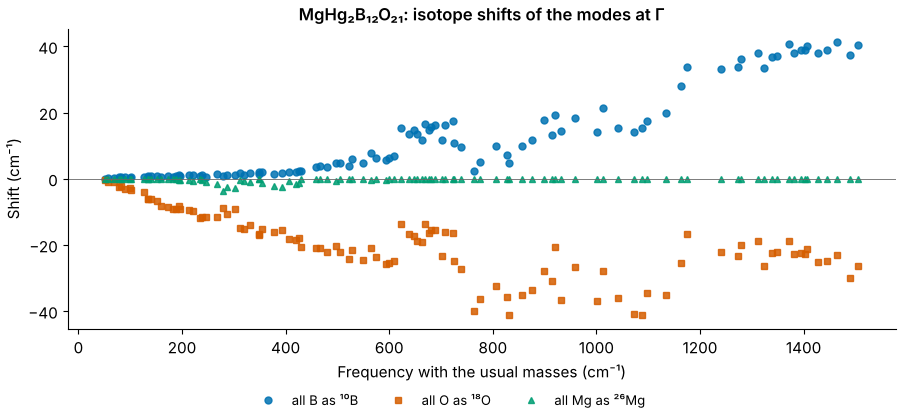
How far each real mode at Γ of polymorph F1 of MgHg2B12O21 moves when all atoms of one element are given another isotope's mass.
